# Thermoelectric transport: Na8Li7Ga7Cu8Br30, polymorph S4

The bands are VASP's, in r²SCAN, with a Hubbard U where the polymorph has one.

The nominal charges in Na8Li7Ga7Cu8Br30 are Na +1, Li +1, Ga +1, Cu +1 and Br -1.

## Thermoelectric transport in Na8Li7Ga7Cu8Br30 (S4)

The values are those of state S4, which stands for the polymorph. The bands, and any rates of scattering, are those of the calculation of the carriers.

### From the bands alone

The Seebeck coefficient S is the mean entropy that a carrier takes with it, over its charge. It depends on how the time between collisions changes with energy, and not on its size, so with few carriers, all of one kind, the bands nearly settle it. Rigid bands are filled to each doping. Two simple models show how much it hangs on the scattering: one time for all carriers, and a rate in proportion to the density of states, as sound waves give. σ/τ is the conductivity for each second of that one time. A mean S is tr(σS)/tr σ, in which each direction counts by its conductivity, so off-diagonal terms can put it outside the three entries shown. The second model's rate can turn the sign of S, which is that model's doing and no prediction. Where heat excites about as many carriers as the doping gives, electrons and holes cancel in S, which then hangs on the gap and on the ratio of their times.

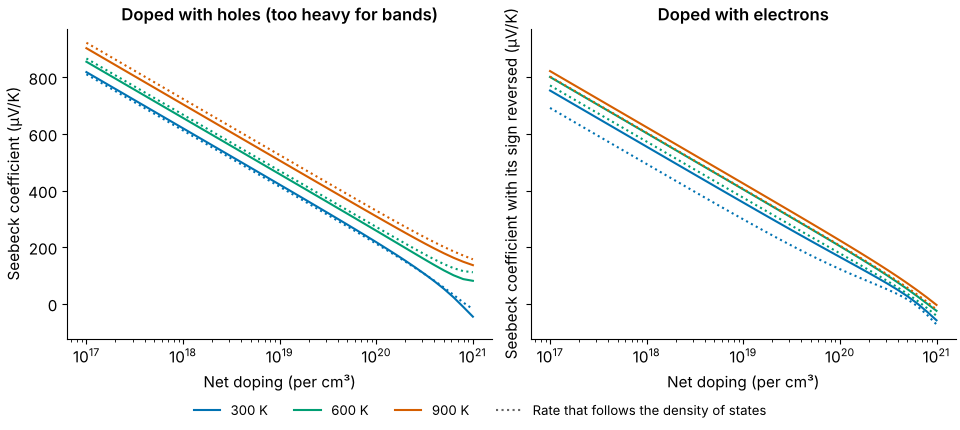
The Seebeck coefficient of Na8Li7Ga7Cu8Br30 (S4) from its bands alone, for grains side by side. Solid lines give every carrier the same time between collisions, and dotted ones a rate of scattering in proportion to the density of states. Where the carriers are too heavy for bands, the values are only formal.

With holes, which are too heavy for band transport, so that these are formal values, BoltzTraP2's sums give the following, with S in μV/K:

| T (K) | Net doping per cm³ | Fermi level into the band (eV) | S xx | S yy | S zz | Mean S | Mean S in the second model | σ/τ (S/(m s)) |
| --- | --- | --- | --- | --- | --- | --- | --- | --- |
| 300 | 10¹⁷ | −0.222 | +817 | +805 | +835 | +818 | +811 | 8.05×10¹³ |
| 300 | 3×10¹⁷ | −0.194 | +722 | +710 | +741 | +724 | +716 | 2.41×10¹⁴ |
| 300 | 10¹⁸ | −0.163 | +618 | +607 | +637 | +620 | +612 | 8.05×10¹⁴ |
| 300 | 3×10¹⁸ | −0.134 | +523 | +512 | +542 | +525 | +517 | 2.41×10¹⁵ |
| 300 | 10¹⁹ | −0.103 | +419 | +408 | +438 | +421 | +413 | 7.99×10¹⁵ |
| 300 | 3×10¹⁹ | −0.074 | +323 | +312 | +343 | +325 | +318 | 2.36×10¹⁶ |
| 300 | 10²⁰ | −0.042 | +216 | +204 | +235 | +218 | +212 | 7.42×10¹⁶ |
| 300 | 3×10²⁰ | −0.008 | +108 | +97 | +130 | +111 | +110 | 1.86×10¹⁷ |
| 300 | 10²¹ | +0.052 | −73 | −53 | 0 | −46 | −19 | 2.31×10¹⁷ |
| 600 | 10¹⁷ | −0.471 | +832 | +849 | +895 | +855 | +866 | 4.25×10¹³ |
| 600 | 3×10¹⁷ | −0.414 | +737 | +755 | +800 | +760 | +772 | 1.27×10¹⁴ |
| 600 | 10¹⁸ | −0.352 | +633 | +651 | +697 | +656 | +668 | 4.25×10¹⁴ |
| 600 | 3×10¹⁸ | −0.295 | +538 | +556 | +602 | +562 | +573 | 1.27×10¹⁵ |
| 600 | 10¹⁹ | −0.232 | +434 | +452 | +498 | +458 | +469 | 4.22×10¹⁵ |
| 600 | 3×10¹⁹ | −0.175 | +339 | +357 | +404 | +363 | +375 | 1.25×10¹⁶ |
| 600 | 10²⁰ | −0.110 | +232 | +253 | +301 | +258 | +271 | 3.99×10¹⁶ |
| 600 | 3×10²⁰ | −0.045 | +128 | +158 | +210 | +161 | +179 | 1.05×10¹⁷ |
| 600 | 10²¹ | +0.054 | −6 | +86 | +144 | +81 | +111 | 2.25×10¹⁷ |
| 900 | 10¹⁷ | −0.728 | +858 | +898 | +955 | +903 | +922 | 3.12×10¹³ |
| 900 | 3×10¹⁷ | −0.643 | +763 | +804 | +860 | +808 | +827 | 9.37×10¹³ |
| 900 | 10¹⁸ | −0.549 | +659 | +700 | +756 | +704 | +724 | 3.12×10¹⁴ |
| 900 | 3×10¹⁸ | −0.464 | +564 | +605 | +662 | +610 | +629 | 9.36×10¹⁴ |
| 900 | 10¹⁹ | −0.370 | +460 | +501 | +558 | +506 | +525 | 3.11×10¹⁵ |
| 900 | 3×10¹⁹ | −0.284 | +365 | +407 | +464 | +411 | +431 | 9.26×10¹⁵ |
| 900 | 10²⁰ | −0.188 | +260 | +304 | +362 | +309 | +329 | 3.00×10¹⁶ |
| 900 | 3×10²⁰ | −0.094 | +162 | +214 | +272 | +218 | +239 | 8.34×10¹⁶ |
| 900 | 10²¹ | +0.034 | +60 | +133 | +184 | +136 | +157 | 2.25×10¹⁷ |

With four different tenths of the k-points left out of the fit, the mean S at 300 K and 10¹⁹ holes per cm³ is +420.8, +420.7, +420.8 and +420.7.

With electrons, BoltzTraP2's sums give the following, with S in μV/K:

| T (K) | Net doping per cm³ | Fermi level into the band (eV) | S xx | S yy | S zz | Mean S | Mean S in the second model | σ/τ (S/(m s)) |
| --- | --- | --- | --- | --- | --- | --- | --- | --- |
| 300 | 10¹⁷ | −0.167 | −687 | −753 | −724 | −753 | −692 | 1.73×10¹⁵ |
| 300 | 3×10¹⁷ | −0.139 | −592 | −659 | −630 | −659 | −597 | 5.20×10¹⁵ |
| 300 | 10¹⁸ | −0.107 | −489 | −555 | −526 | −555 | −494 | 1.73×10¹⁶ |
| 300 | 3×10¹⁸ | −0.079 | −394 | −461 | −431 | −460 | −400 | 5.18×10¹⁶ |
| 300 | 10¹⁹ | −0.047 | −291 | −358 | −328 | −357 | −298 | 1.71×10¹⁷ |
| 300 | 3×10¹⁹ | −0.016 | −197 | −265 | −234 | −265 | −210 | 5.00×10¹⁷ |
| 300 | 10²⁰ | +0.022 | −97 | −165 | −131 | −165 | −122 | 1.54×10¹⁸ |
| 300 | 3×10²⁰ | +0.070 | −29 | −77 | −31 | −74 | −53 | 3.68×10¹⁸ |
| 300 | 10²¹ | +0.169 | −164 | +47 | +68 | +58 | +73 | 3.87×10¹⁸ |
| 600 | 10¹⁷ | −0.394 | −809 | −804 | −774 | −801 | −771 | 1.07×10¹⁵ |
| 600 | 3×10¹⁷ | −0.338 | −714 | −709 | −679 | −706 | −676 | 3.20×10¹⁵ |
| 600 | 10¹⁸ | −0.275 | −610 | −606 | −575 | −602 | −573 | 1.06×10¹⁶ |
| 600 | 3×10¹⁸ | −0.218 | −516 | −511 | −480 | −508 | −478 | 3.19×10¹⁶ |
| 600 | 10¹⁹ | −0.156 | −414 | −407 | −376 | −404 | −375 | 1.06×10¹⁷ |
| 600 | 3×10¹⁹ | −0.097 | −323 | −312 | −281 | −309 | −280 | 3.11×10¹⁷ |
| 600 | 10²⁰ | −0.029 | −233 | −208 | −175 | −203 | −178 | 9.69×10¹⁷ |
| 600 | 3×10²⁰ | +0.043 | −181 | −110 | −74 | −103 | −83 | 2.38×10¹⁸ |
| 600 | 10²¹ | +0.162 | −129 | +23 | +46 | +25 | +42 | 3.36×10¹⁸ |
| 900 | 10¹⁷ | −0.639 | −882 | −826 | −801 | −822 | −802 | 7.06×10¹⁴ |
| 900 | 3×10¹⁷ | −0.553 | −787 | −731 | −706 | −727 | −708 | 2.12×10¹⁵ |
| 900 | 10¹⁸ | −0.460 | −683 | −628 | −603 | −623 | −604 | 7.06×10¹⁵ |
| 900 | 3×10¹⁸ | −0.375 | −589 | −533 | −508 | −529 | −509 | 2.11×10¹⁶ |
| 900 | 10¹⁹ | −0.281 | −486 | −429 | −404 | −425 | −405 | 7.01×10¹⁶ |
| 900 | 3×10¹⁹ | −0.194 | −393 | −334 | −309 | −329 | −310 | 2.07×10¹⁷ |
| 900 | 10²⁰ | −0.096 | −295 | −228 | −203 | −224 | −206 | 6.50×10¹⁷ |
| 900 | 3×10²⁰ | +0.004 | −213 | −128 | −102 | −123 | −107 | 1.64×10¹⁸ |
| 900 | 10²¹ | +0.151 | −105 | +4 | +23 | +4 | +20 | 2.72×10¹⁸ |

With four different tenths of the k-points left out of the fit, the mean S at 300 K and 10¹⁹ electrons per cm³ is −357.4, −357.1, −356.8 and −357.1.

### Limits

The error bar on a Seebeck coefficient from the bands alone is its largest change when a tenth of the k-points is left out of the fit. That covers the sampling alone, and not the functional or the model. Along (0.90, 0.34, 0.25) the electrons' mass is over 3, so their motion that way would be by hopping, and band transport's values along it aren't to be believed. The cell of S4 in which the permittivities were calculated couldn't be matched to this one, so they aren't used, and this cell may not be a minimum in that calculation's method. The cell of S4 in which the elastic constants were calculated couldn't be matched to this one, so they aren't used, and this cell may not be a minimum in that calculation's method. Spin–orbit coupling is left out of S4, though heavy elements make up much of a band edge in the run that relaxed the cell, so that side's mass is uncertain. No power factor is given for holes. The holes' conductivity mass is over 3 electron masses, so they would go only about an atomic spacing between collisions, and band transport doesn't describe them. No power factor is given for electrons. It would need the static permittivity and the elastic constants of this cell from DFT. The holes are so heavy that they may hop, and the Seebeck coefficient of a band then doesn't apply. The bands are taken as rigid, and as they are at 0 K. Whether the crystal can be doped so far, or survives these temperatures, isn't decided here.
